# Powder patterns and thermal motion: Be2VBr8, polymorph S69

DFT here is VASP in r²SCAN+rVV10.

The nominal charges in Be2VBr8 are Be +2, V +4 and Br -1.

The phonons here are calculated in the learned interatomic potential that was used for the structure search.

A powder pattern is how a laboratory would recognise the phase. The lines' places follow from the cell by Bragg's law, λ = 2d sin θ, and their strengths from the structure factor F = Σ f·exp(−2π² g·U·g)·exp(2πi g·r), summed over the atoms. Here g is the reciprocal vector of length 1/d, r an atom's place, U its tensor of mean square displacements, and f its scattering strength. For X-rays f starts at the atomic number and falls with sin θ/λ, and for neutrons it's a fixed length, which doesn't grow with the atomic number. Both come from standard tables for neutral, natural atoms. The wavelength is set to λ = 1.5406 Å (copper Kα₁) throughout.

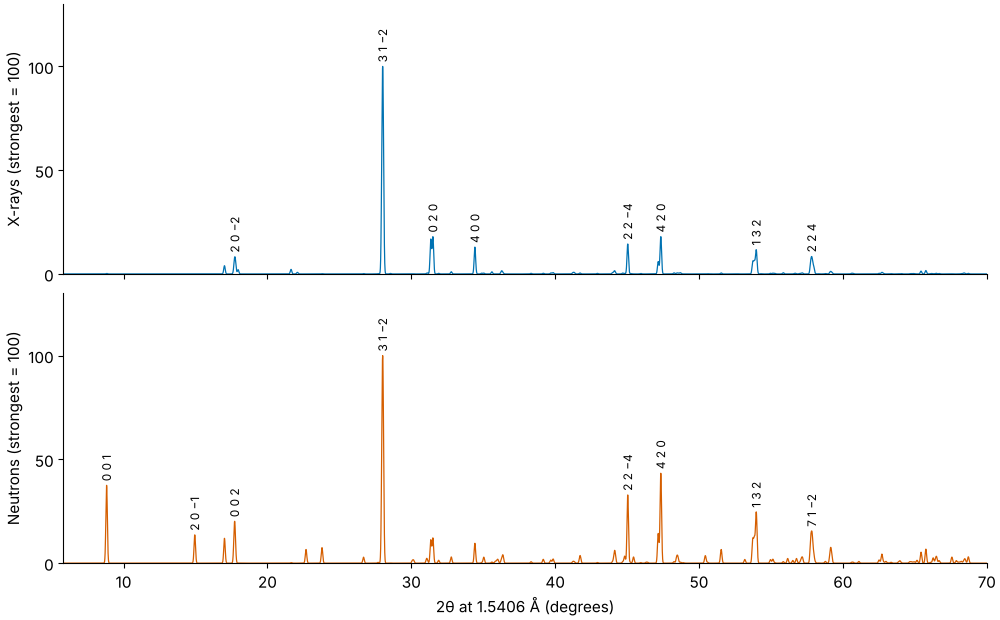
The calculated powder pattern of S69, for X-rays (top) and neutrons (bottom). Lines are given a full width of 0.12°, and some strong peaks are labelled, in the conventional cell of S69, by the reflection that adds the most at their top.

## Polymorph S69

DFT's static cell, in C2, has a = 11.942, b = 5.543 and c = 11.045 Å, with α = 90.0°, β = 117.5° and γ = 90.0°. The thermal strain comes from the learned potential's phonons in twelve strained cells. To first order it is the elastic compliance times Σ E·γ/V, where E is a mode's energy with its zero-point part, γ its Grüneisen tensor and V the volume. At 300 K that gives −0.73%, 2.39% and 3.24% along a, b and c. The cell then has a = 11.856, b = 5.675 and c = 11.402 Å, with α = 90.0°, β = 118.6° and γ = 90.0°, which is 3.9% larger in volume. The fractional coordinates are left as DFT's.

### Thermal motion

An atom of mass m has U = Σ E·e·e*/(m·ω²), averaged over the mesh's wave vectors and summed over the branches, where E is a mode's energy with its zero-point part and e the atom's part of its eigenvector. These come from the learned potential's harmonic phonons, on a mesh of 16×12×8. A finite mesh misses a little of the longest waves' motion. At 300 K the distinct sites have the following, in Å², with B = 8π²U for the mean.

| Element and Wyckoff letter | x | y | z | Least U | Middle | Greatest | Mean U | B |
| --- | --- | --- | --- | --- | --- | --- | --- | --- |
| Be b | 0.5000 | 0.9906 | 0.5000 | 0.0183 | 0.0301 | 0.0313 | 0.0266 | 2.10 |
| Be b | 0.5000 | 0.4904 | 0.5000 | 0.0182 | 0.0294 | 0.0320 | 0.0265 | 2.10 |
| V a | 0.0000 | 0.5119 | 0.0000 | 0.0265 | 0.0270 | 0.0283 | 0.0273 | 2.15 |
| Br c | 0.6262 | 0.7788 | 0.9432 | 0.0278 | 0.0526 | 0.0563 | 0.0456 | 3.60 |
| Br c | 0.8787 | 0.7439 | 0.8141 | 0.0281 | 0.0509 | 0.0571 | 0.0454 | 3.58 |
| Br c | 0.6161 | 0.2404 | 0.6641 | 0.0228 | 0.0243 | 0.0440 | 0.0304 | 2.40 |
| Br c | 0.3888 | 0.7403 | 0.5555 | 0.0231 | 0.0242 | 0.0436 | 0.0303 | 2.39 |

| T (K) | Mean U of Be | Mean U of V | Mean U of Br |
| --- | --- | --- | --- |
| 0 | 0.0055 | 0.0027 | 0.0035 |
| 100 | 0.0112 | 0.0096 | 0.0131 |
| 200 | 0.0187 | 0.0184 | 0.0254 |
| 300 | 0.0266 | 0.0273 | 0.0379 |
| 400 | 0.0346 | 0.0362 | 0.0504 |
| 600 | 0.0511 | 0.0542 | 0.0756 |
| 900 | 0.0761 | 0.0812 | 0.1133 |

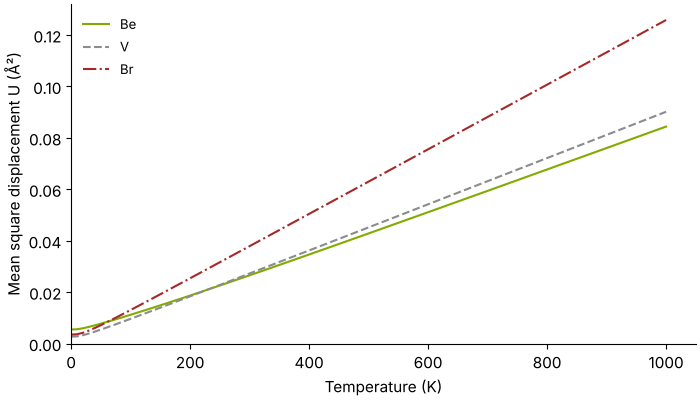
The harmonic mean square displacement along one direction in S69, averaged over directions and over each element's atoms. What remains at 0 K is zero-point motion.

### The strongest X-ray line, worked through

For 3 1 −2, d = 3.1795 Å, so 2θ = 28.04° and sin θ/λ = 0.1573 per Å. Each element's sum is over its atoms in the calculated cell of 11, and holds their phases and thermal factors.

| Element | f (electrons) | Sum, real part | Imaginary part |
| --- | --- | --- | --- |
| Be | 2.39 | 0.000 | −0.001 |
| V | 18.41 | −0.946 | −0.071 |
| Br | 29.74 | 0.046 | −7.259 |

Adding f times each sum gives |F| = 217.8 electrons. The line's strength is |F|² times the number of equivalent reflections, 4, times the Lorentz and polarisation factor (1 + cos²2θ)/(sin²θ·cos θ) = 31.2. Neutrons have the same form without the factor 1 + cos²2θ.

### Lines

From 2θ = 3.1° to 70°, 101 distinct reflections reach 1% of the strongest for X-rays or for neutrons. Reflections that overlap are listed apart.

| h k l | d (Å) | 2θ (°) | Equivalents | X-ray F (electrons) | X-ray strength (strongest = 100) | Neutron F (fm) | Neutron strength (strongest = 100) |
| --- | --- | --- | --- | --- | --- | --- | --- |
| 0 0 1 | 10.0157 | 8.82 | 2 | 6.0 | 0.4 | 17.6 | 61.0 |
| 2 0 −1 | 5.9212 | 14.95 | 2 | 3.5 | 0.0 | 17.9 | 22.2 |
| 2 0 0 | 5.2070 | 17.01 | 2 | 46.4 | 6.4 | 19.0 | 19.4 |
| 0 0 2 | 5.0078 | 17.70 | 2 | 47.7 | 6.3 | 19.4 | 18.6 |
| 2 0 −2 | 4.9938 | 17.75 | 2 | 46.9 | 6.0 | 19.2 | 18.2 |
| 1 1 0 | 4.9833 | 17.78 | 4 | 28.9 | 4.6 | 1.5 | 0.2 |
| 1 1 −1 | 4.9343 | 17.96 | 4 | 25.0 | 3.3 | 0.9 | 0.1 |
| 1 1 1 | 4.1030 | 21.64 | 4 | 31.3 | 3.6 | 2.6 | 0.4 |
| 1 1 −2 | 4.0222 | 22.08 | 4 | 18.9 | 1.2 | 0.4 | 0.0 |
| 2 0 1 | 3.9169 | 22.68 | 2 | 1.9 | 0.0 | 18.7 | 10.7 |
| 2 0 −3 | 3.7368 | 23.79 | 2 | 11.9 | 0.2 | 20.9 | 12.2 |
| 0 0 3 | 3.3386 | 26.68 | 2 | 16.1 | 0.3 | 14.5 | 4.7 |
| 1 1 2 | 3.1867 | 27.98 | 4 | 215.8 | 98.7 | 49.4 | 100.0 |
| 3 1 −2 | 3.1795 | 28.04 | 4 | 217.8 | 100.0 | 49.3 | 99.1 |
| 2 0 2 | 2.9694 | 30.07 | 2 | 3.6 | 0.0 | 10.1 | 1.8 |
| 4 0 −2 | 2.9606 | 30.16 | 2 | 4.3 | 0.0 | 10.2 | 1.9 |
| 4 0 −1 | 2.8767 | 31.06 | 2 | 18.3 | 0.3 | 13.5 | 3.0 |
| 3 1 −3 | 2.8716 | 31.12 | 4 | 19.1 | 0.6 | 5.9 | 1.2 |
| 2 0 −4 | 2.8506 | 31.36 | 2 | 179.8 | 26.8 | 33.1 | 18.1 |
| 0 2 0 | 2.8376 | 31.50 | 2 | 186.8 | 28.7 | 34.5 | 19.5 |
| 4 0 −3 | 2.8030 | 31.90 | 2 | 24.9 | 0.5 | 11.8 | 2.2 |
| 0 2 1 | 2.7302 | 32.78 | 4 | 33.8 | 1.7 | 12.6 | 4.9 |
| 4 0 0 | 2.6035 | 34.42 | 2 | 175.9 | 21.0 | 33.5 | 15.6 |
| 2 2 −1 | 2.5590 | 35.04 | 4 | 22.3 | 0.6 | 13.2 | 4.7 |
| 1 1 3 | 2.5199 | 35.60 | 4 | 36.6 | 1.7 | 5.8 | 0.9 |
| 0 0 4 | 2.5039 | 35.83 | 2 | 4.2 | 0.0 | 10.1 | 1.3 |
| 4 0 −4 | 2.4969 | 35.94 | 2 | 3.0 | 0.0 | 9.8 | 1.2 |
| 2 2 0 | 2.4917 | 36.02 | 4 | 4.8 | 0.0 | 10.1 | 2.6 |
| 1 1 −4 | 2.4761 | 36.25 | 4 | 31.0 | 1.2 | 8.0 | 1.6 |
| 3 1 −4 | 2.4727 | 36.30 | 4 | 35.6 | 1.5 | 8.3 | 1.7 |
| 0 2 2 | 2.4688 | 36.36 | 4 | 13.3 | 0.2 | 11.7 | 3.4 |
| 2 2 −2 | 2.4672 | 36.39 | 4 | 18.4 | 0.4 | 9.7 | 2.4 |
| 2 0 3 | 2.3467 | 38.33 | 2 | 29.6 | 0.5 | 9.8 | 1.1 |
| 2 2 1 | 2.2980 | 39.17 | 4 | 22.9 | 0.5 | 11.7 | 3.0 |
| 4 0 1 | 2.2695 | 39.68 | 2 | 15.6 | 0.1 | 13.1 | 1.8 |
| 2 2 −3 | 2.2599 | 39.86 | 4 | 32.4 | 1.0 | 12.4 | 3.2 |
| 3 1 2 | 2.1879 | 41.23 | 4 | 30.8 | 0.9 | 7.5 | 1.1 |
| 5 1 −2 | 2.1833 | 41.32 | 4 | 34.2 | 1.1 | 7.4 | 1.1 |
| 4 0 −5 | 2.1644 | 41.70 | 2 | 17.1 | 0.1 | 12.5 | 1.5 |
| 0 2 3 | 2.1622 | 41.74 | 4 | 9.1 | 0.1 | 15.0 | 4.4 |
| 1 1 4 | 2.0566 | 43.99 | 4 | 35.6 | 1.0 | 8.0 | 1.2 |
| 2 2 2 | 2.0515 | 44.11 | 4 | 33.9 | 0.9 | 18.2 | 5.9 |
| 5 1 −4 | 2.0508 | 44.12 | 4 | 38.5 | 1.2 | 8.1 | 1.2 |
| 4 2 −2 | 2.0486 | 44.17 | 4 | 31.6 | 0.8 | 16.8 | 5.0 |
| 1 1 −5 | 2.0258 | 44.70 | 4 | 30.4 | 0.7 | 7.7 | 1.0 |
| 4 2 −1 | 2.0202 | 44.83 | 4 | 20.2 | 0.3 | 17.8 | 5.4 |
| 2 2 −4 | 2.0111 | 45.04 | 4 | 177.1 | 23.4 | 55.9 | 53.5 |
| 4 2 −3 | 1.9942 | 45.45 | 4 | 8.8 | 0.1 | 16.9 | 4.8 |
| 2 0 4 | 1.9256 | 47.16 | 2 | 169.2 | 9.6 | 54.0 | 23.1 |
| 6 0 −4 | 1.9192 | 47.33 | 2 | 168.3 | 9.4 | 53.8 | 22.8 |
| 4 2 0 | 1.9184 | 47.35 | 4 | 174.3 | 20.3 | 55.8 | 48.9 |
| 5 1 −5 | 1.8842 | 48.26 | 4 | 36.6 | 0.9 | 8.7 | 1.2 |
| 0 2 4 | 1.8775 | 48.44 | 4 | 29.2 | 0.5 | 16.9 | 4.3 |
| 4 2 −4 | 1.8745 | 48.53 | 4 | 29.9 | 0.6 | 17.1 | 4.4 |
| 2 2 3 | 1.8084 | 50.42 | 4 | 8.8 | 0.0 | 16.7 | 3.9 |
| 6 0 −5 | 1.8071 | 50.46 | 2 | 8.6 | 0.0 | 18.3 | 2.4 |
| 4 2 1 | 1.7723 | 51.52 | 4 | 22.8 | 0.3 | 17.4 | 4.1 |
| 2 2 −5 | 1.7715 | 51.55 | 4 | 30.4 | 0.5 | 22.4 | 6.9 |
| 4 2 −5 | 1.7210 | 53.18 | 4 | 4.4 | 0.0 | 14.9 | 2.9 |
| 1 1 −6 | 1.7046 | 53.73 | 4 | 133.0 | 8.9 | 37.1 | 17.6 |
| 5 1 −6 | 1.7013 | 53.84 | 4 | 130.8 | 8.5 | 37.0 | 17.4 |
| 1 3 2 | 1.6980 | 53.96 | 4 | 144.8 | 10.4 | 40.0 | 20.3 |
| 4 0 3 | 1.6970 | 53.99 | 2 | 4.8 | 0.0 | 16.8 | 1.8 |
| 3 3 −2 | 1.6969 | 54.00 | 4 | 139.2 | 9.6 | 40.0 | 20.2 |
| 0 0 6 | 1.6693 | 54.96 | 2 | 45.7 | 0.5 | 21.2 | 2.8 |
| 6 0 −6 | 1.6646 | 55.13 | 2 | 50.1 | 0.6 | 22.4 | 3.1 |
| 3 3 −3 | 1.6448 | 55.85 | 4 | 45.9 | 1.0 | 9.9 | 1.2 |
| 0 2 5 | 1.6365 | 56.16 | 4 | 9.7 | 0.0 | 17.5 | 3.6 |
| 2 0 5 | 1.6270 | 56.52 | 2 | 12.8 | 0.0 | 18.9 | 2.1 |
| 6 2 −3 | 1.6203 | 56.77 | 4 | 14.9 | 0.1 | 17.5 | 3.6 |
| 4 2 2 | 1.6118 | 57.10 | 4 | 28.1 | 0.3 | 15.4 | 2.7 |
| 6 2 −2 | 1.6095 | 57.19 | 4 | 33.1 | 0.5 | 18.0 | 3.7 |
| 5 1 2 | 1.5950 | 57.76 | 4 | 130.3 | 7.2 | 37.4 | 15.9 |
| 2 2 4 | 1.5934 | 57.82 | 4 | 113.9 | 5.5 | 24.8 | 7.0 |
| 7 1 −2 | 1.5923 | 57.86 | 4 | 128.1 | 6.9 | 37.3 | 15.8 |
| 6 2 −4 | 1.5897 | 57.97 | 4 | 112.8 | 5.4 | 24.6 | 6.8 |
| 1 3 3 | 1.5697 | 58.78 | 4 | 27.5 | 0.3 | 11.0 | 1.3 |
| 2 2 −6 | 1.5618 | 59.10 | 4 | 49.3 | 1.0 | 22.5 | 5.6 |
| 4 2 −6 | 1.5605 | 59.16 | 4 | 48.4 | 0.9 | 22.7 | 5.6 |
| 6 2 −1 | 1.5596 | 59.19 | 4 | 13.3 | 0.1 | 18.9 | 3.9 |
| 6 0 −7 | 1.5153 | 61.11 | 2 | 4.4 | 0.0 | 16.0 | 1.3 |
| 4 0 4 | 1.4847 | 62.51 | 2 | 43.6 | 0.3 | 20.7 | 2.2 |
| 6 2 0 | 1.4807 | 62.70 | 4 | 44.7 | 0.7 | 21.5 | 4.6 |
| 8 0 −4 | 1.4803 | 62.71 | 2 | 42.6 | 0.3 | 20.4 | 2.1 |
| 8 0 −3 | 1.4746 | 62.98 | 2 | 7.4 | 0.0 | 16.6 | 1.4 |
| 8 0 −5 | 1.4544 | 63.96 | 2 | 15.2 | 0.0 | 18.9 | 1.7 |
| 6 0 2 | 1.4407 | 64.64 | 2 | 24.1 | 0.1 | 14.8 | 1.1 |
| 0 0 7 | 1.4308 | 65.14 | 2 | 21.5 | 0.1 | 20.8 | 2.1 |
| 4 0 −8 | 1.4253 | 65.43 | 2 | 112.4 | 2.0 | 42.0 | 8.3 |
| 0 4 0 | 1.4188 | 65.76 | 2 | 129.1 | 2.7 | 48.4 | 11.0 |
| 4 2 −7 | 1.4092 | 66.27 | 4 | 22.4 | 0.2 | 21.0 | 4.1 |
| 2 0 6 | 1.4062 | 66.43 | 2 | 44.2 | 0.3 | 21.1 | 2.1 |
| 0 4 1 | 1.4048 | 66.51 | 4 | 34.4 | 0.4 | 22.1 | 4.5 |
| 8 0 −6 | 1.4015 | 66.68 | 2 | 42.8 | 0.3 | 20.6 | 2.0 |
| 6 2 1 | 1.3853 | 67.57 | 4 | 12.7 | 0.0 | 17.6 | 2.8 |
| 2 2 −7 | 1.3851 | 67.58 | 4 | 7.0 | 0.0 | 14.6 | 1.9 |
| 2 4 −1 | 1.3798 | 67.87 | 4 | 2.1 | 0.0 | 14.6 | 1.9 |
| 5 1 −8 | 1.3698 | 68.44 | 4 | 40.4 | 0.5 | 12.2 | 1.3 |
| 2 4 0 | 1.3689 | 68.49 | 4 | 22.8 | 0.2 | 16.2 | 2.3 |
| 0 4 2 | 1.3651 | 68.71 | 4 | 24.6 | 0.2 | 14.2 | 1.8 |
| 2 4 −2 | 1.3648 | 68.72 | 4 | 31.3 | 0.3 | 19.1 | 3.2 |

## Limits

As a test, six supercells were drawn from the harmonic phonons' own distribution of displacements, with zero-point motion. This is the rms force that the harmonic constants miss in them, as a share of the whole, at the first of 100, 300 and 600 K where it passes 40%. The test's supercell is smaller than the phonons', and has harmonic constants of its own. A large share need not shift an element's mean frequency much.

| T (K) | All atoms of S69 | Be | V | Br |
| --- | --- | --- | --- | --- |
| 600 | 51% | 37% | 50% | 54% |

Texture, absorption, anomalous scattering and diffuse scattering are left out. The neutron pattern is the nuclei's alone, with no magnetic lines. In S69 51% of the rms force at 600 K isn't harmonic, so its values at that temperature and above are rough. No separate long-range electric term is added to the phonons, so the splitting of longitudinal from transverse optical modes is missing at Γ and rough near it.
